# The search for the structures of LiCrGaCuCl6

The nominal charges in LiCrGaCuCl6 are Li +1, Cr +3, Ga +1, Cu +1 and Cl -1. A search relaxed 39968 starts, in cells of up to 60 atoms, and found 4094 distinct states, numbered from the lowest. These energies come from a learned interatomic potential, not from DFT, and are for static structures at zero pressure. They are in meV per atom above the lowest state. A structure is given by its space group, its conventional cell in Å and degrees, and one atom of each site, with its Wyckoff position and fractional coordinates. Wave vectors and meshes refer to the primitive cell that was calculated, which isn't always the one printed. An atom's neighbours are those within 1.2 times the distance of its nearest, with each distance scaled by the two atoms' covalent radii, and any within the sum of those radii.

## The course of the search

Of the states, 69 lie within 5 meV/atom of the lowest, 271 within 10, 1307 within 25, 2613 within 50 and 4086 within 100. After the first search, 3 more lineages each began from starts of their own, and then all were merged. Before the merger the first search ended at 0.0 meV/atom, and the others at +17.9, +8.7 and +8.5. No start reached the lowest state directly: it came from changing or reordering another, so a lower state may well exist. Within 50 meV/atom of it, starts reached 2607 states, 1876 of them only once and 158 twice. By the Chao1 estimate about 11061 more in that range were missed.

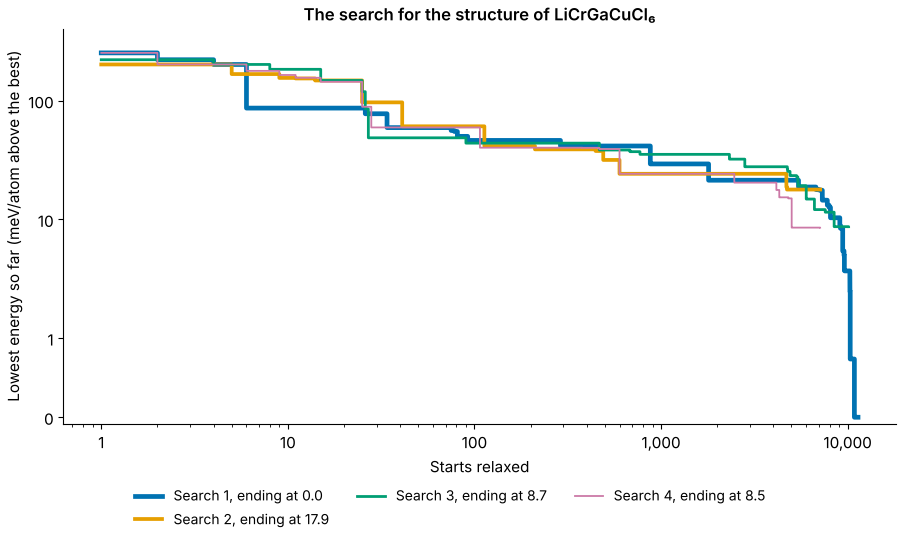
The lowest energy against the number of starts in 4 independent searches, which ended at 0.0, 17.9, 8.7 and 8.5 meV/atom above the lowest state. They were then merged, and 3,960 more starts, not shown, found nothing lower. The energy axis is linear up to 1 meV/atom and logarithmic above.

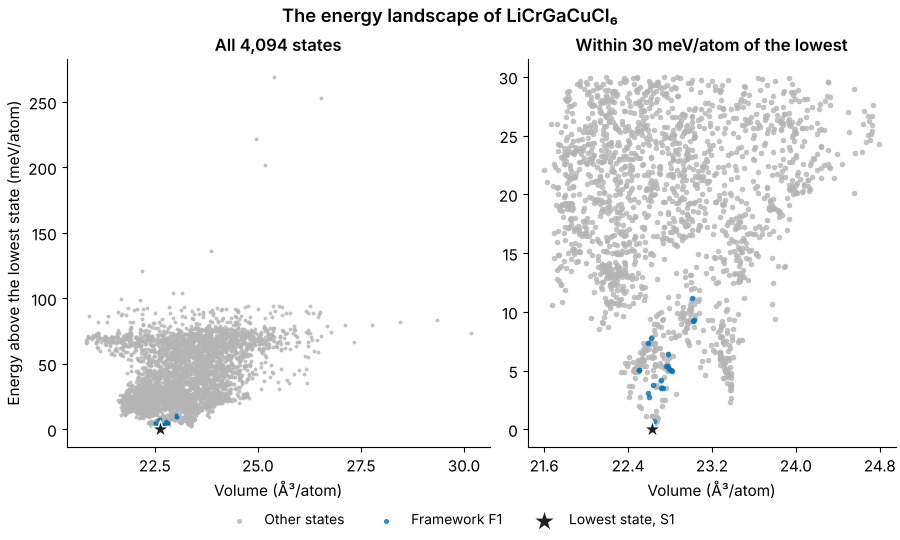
The energy and volume of the 4,094 states that the search relaxed fully, of which 1,723 lie within 30 meV/atom of the lowest. The lowest, S1, has space group P1 and 22.63 Å³/atom. Only the lower starts were followed to the end, so high states are under-counted. A framework's colour marks any state that loosely matches its geometry, in a cell of any size.

## The low-lying structures

S1, with 20 atoms in the cell that was calculated:
P1; a 6.285, b 6.290, c 13.380, α 90.5, β 101.1, γ 118.6
Li 0.058 0.993 0.984
Li 0.405 0.646 0.984
Cr 0.263 0.240 0.754
Cr 0.587 0.909 0.752
Ga 0.979 0.447 0.341
Ga 0.843 0.384 0.157
Cu 0.845 0.520 0.632
Cu 0.702 0.823 0.433
Cl 0.828 0.874 0.639
Cl 0.795 0.029 0.092
Cl 0.346 0.968 0.861
Cl 0.491 0.170 0.645
Cl 0.202 0.511 0.644
Cl 0.672 0.658 0.867
Cl 0.472 0.360 0.096
Cl 0.699 0.453 0.423
Cl 0.323 0.799 0.403
Cl 0.038 0.288 0.868
Cl 0.119 0.682 0.082
Cl 0.047 0.154 0.405
Li has 6 Cl at 2.46–2.74 Å; Cr has 6 Cl at 2.38–2.81 Å; Ga has 3 Cl at 2.23–2.26 Å; Cu has 3 or 4 Cl at 2.25–2.69 Å (uncounted ones from 2.74).
Volume 22.63 Å³/atom. Energy 0.0 meV/atom.
By those neighbours, the Li polyhedra share edges with one another and form sheets; the Cr polyhedra share edges with one another and form sheets; no two Ga share an anion; the Cu polyhedra share corners with one another and form isolated groups. All the bonds between cations and anions together form sheets.

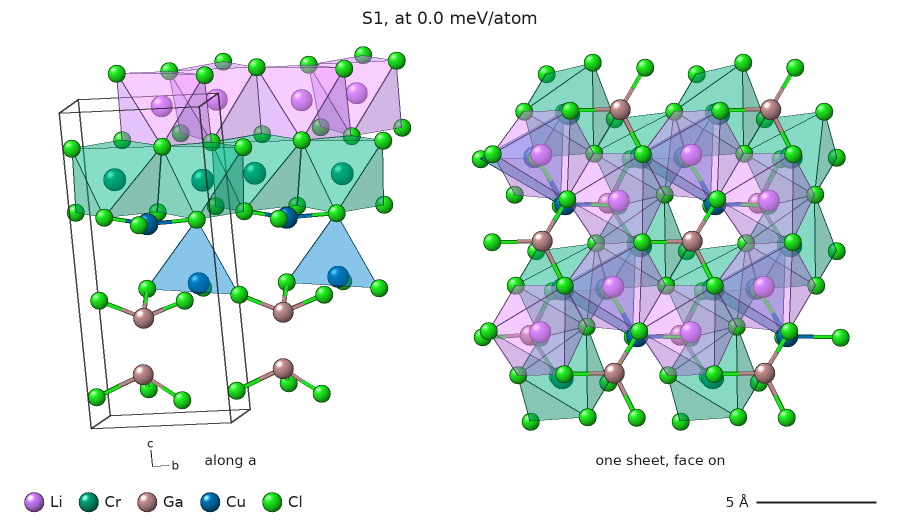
S1, at 0.0 meV/atom, seen along a (left) and as one sheet, face on (right), with its conventional cell outlined. Polyhedra are drawn round Li, Cr and Cu where four to nine neighbours enclose it.

S2, with 20 atoms in the cell that was calculated:
P1; a 6.285, b 6.287, c 13.432, α 90.5, β 101.7, γ 118.5
Li 0.365 0.343 0.977
Li 0.713 0.995 0.976
Cr 0.563 0.585 0.745
Cr 0.888 0.255 0.743
Ga 0.284 0.802 0.332
Ga 0.153 0.735 0.148
Cu 0.154 0.874 0.640
Cu 0.994 0.157 0.415
Cl 0.497 0.854 0.635
Cl 0.781 0.707 0.084
Cl 0.341 0.635 0.859
Cl 0.125 0.217 0.630
Cl 0.793 0.519 0.637
Cl 0.649 0.313 0.851
Cl 0.429 0.030 0.074
Cl 0.352 0.154 0.406
Cl 0.001 0.521 0.406
Cl 0.976 0.005 0.858
Cl 0.106 0.378 0.084
Cl 0.638 0.793 0.391
Li has 6 Cl at 2.47–2.75 Å; Cr has 6 Cl at 2.38–2.81 Å; Ga has 3 Cl at 2.23–2.26 Å; Cu has 3 Cl at 2.24–2.29 Å.
Volume 22.66 Å³/atom. Energy +0.6 meV/atom.
By those neighbours, the Li polyhedra share edges with one another and form sheets; the Cr polyhedra share edges with one another and form sheets; no two Ga share an anion; no two Cu share an anion. All the bonds between cations and anions together form sheets.

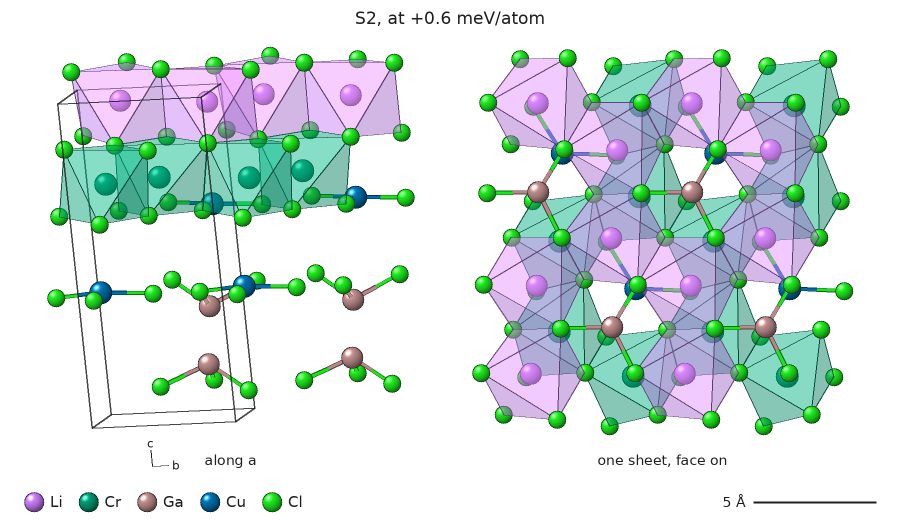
S2, at +0.6 meV/atom, seen along a (left) and as one sheet, face on (right), with its conventional cell outlined. Polyhedra are drawn round Li and Cr.

S3, with 20 atoms in the cell that was calculated:
P1; a 6.281, b 6.288, c 13.071, α 90.0, β 89.0, γ 61.4
Li 0.372 0.931 0.024
Li 0.719 0.278 0.024
Cr 0.054 0.261 0.256
Cr 0.379 0.592 0.254
Ga 0.061 0.602 0.667
Ga 0.040 0.614 0.851
Cu 0.724 0.911 0.370
Cu 0.731 0.272 0.580
Cl 0.375 0.896 0.364
Cl 0.673 0.608 0.140
Cl 0.360 0.287 0.147
Cl 0.744 0.262 0.369
Cl 0.085 0.556 0.362
Cl 0.716 0.936 0.922
Cl 0.035 0.976 0.140
Cl 0.096 0.260 0.600
Cl 0.381 0.623 0.603
Cl 0.043 0.281 0.916
Cl 0.371 0.608 0.917
Cl 0.741 0.901 0.589
Li has 6 Cl at 2.47–2.73 Å; Cr has 6 Cl at 2.38–2.81 Å; Ga has 3 Cl at 2.23–2.26 Å; Cu has 3 Cl at 2.24–2.30 Å.
Volume 22.65 Å³/atom. Energy +0.7 meV/atom.
By those neighbours, the Li polyhedra share edges with one another and form sheets; the Cr polyhedra share edges with one another and form sheets; no two Ga share an anion; no two Cu share an anion. All the bonds between cations and anions together form sheets.

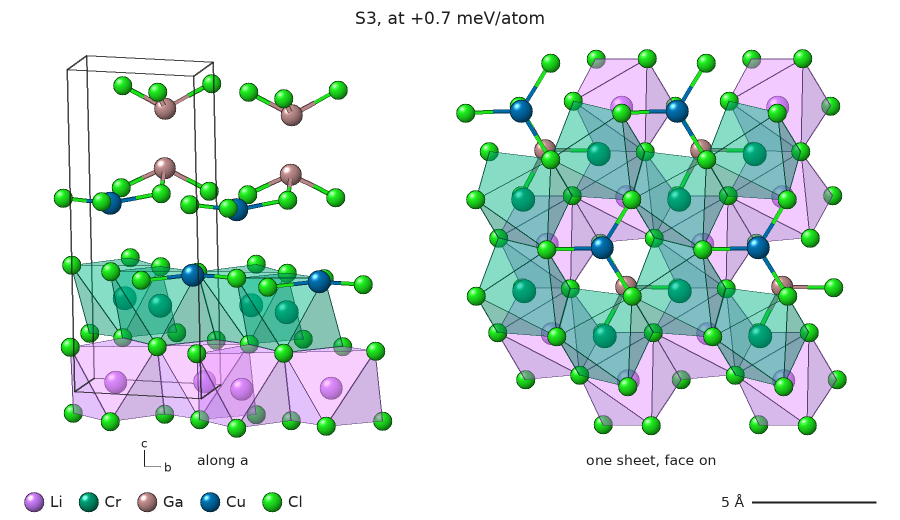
S3, at +0.7 meV/atom, seen along a (left) and as one sheet, face on (right), with its conventional cell outlined. Polyhedra are drawn round Li and Cr.

S4, with 20 atoms in the cell that was calculated:
P1; a 6.276, b 6.281, c 13.432, α 96.1, β 97.1, γ 118.5
Li 0.898 0.465 0.988
Li 0.245 0.117 0.987
Cr 0.807 0.705 0.758
Cr 0.480 0.034 0.758
Ga 0.687 0.894 0.343
Ga 0.636 0.851 0.161
Cu 0.098 0.329 0.643
Cu 0.386 0.258 0.414
Cl 0.124 0.985 0.649
Cl 0.514 0.370 0.874
Cl 0.146 0.734 0.873
Cl 0.462 0.691 0.651
Cl 0.751 0.352 0.646
Cl 0.282 0.498 0.087
Cl 0.830 0.053 0.866
Cl 0.734 0.600 0.406
Cl 0.375 0.891 0.408
Cl 0.946 0.834 0.100
Cl 0.616 0.160 0.100
Cl 0.025 0.250 0.428
Li has 6 Cl at 2.45–2.73 Å; Cr has 6 Cl at 2.39–2.83 Å; Ga has 3 Cl at 2.23–2.26 Å; Cu has 3 Cl at 2.25–2.31 Å.
Volume 22.67 Å³/atom. Energy +0.7 meV/atom.
By those neighbours, the Li polyhedra share edges with one another and form sheets; the Cr polyhedra share edges with one another and form sheets; no two Ga share an anion; no two Cu share an anion. All the bonds between cations and anions together form sheets.

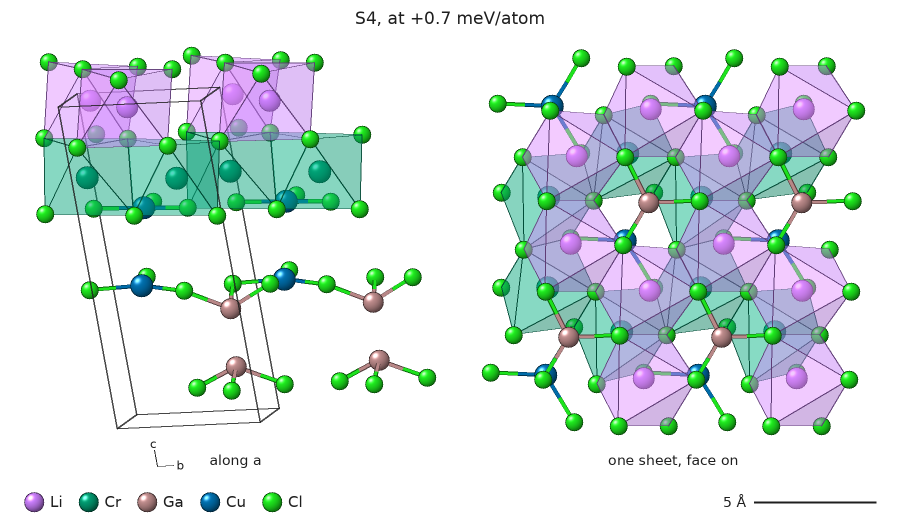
S4, at +0.7 meV/atom, seen along a (left) and as one sheet, face on (right), with its conventional cell outlined. Polyhedra are drawn round Li and Cr.

S5, with 20 atoms in the cell that was calculated:
P1; a 6.281, b 6.300, c 13.079, α 91.6, β 90.7, γ 118.7
Li 0.962 0.662 0.019
Li 0.309 0.313 0.019
Cr 0.305 0.990 0.252
Cr 0.636 0.664 0.250
Ga 0.653 0.991 0.664
Ga 0.639 0.987 0.847
Cu 0.965 0.328 0.353
Cu 0.317 0.319 0.581
Cl 0.944 0.672 0.361
Cl 0.645 0.367 0.136
Cl 0.325 0.680 0.144
Cl 0.309 0.302 0.364
Cl 0.611 0.969 0.357
Cl 0.962 0.312 0.922
Cl 0.014 0.002 0.136
Cl 0.323 0.684 0.588
Cl 0.969 0.967 0.600
Cl 0.306 0.984 0.910
Cl 0.633 0.657 0.911
Cl 0.681 0.324 0.595
Li has 6 Cl at 2.47–2.75 Å; Cr has 6 Cl at 2.39–2.81 Å; Ga has 3 Cl at 2.23–2.26 Å; Cu has 3 Cl at 2.23–2.29 Å.
Volume 22.68 Å³/atom. Energy +0.9 meV/atom.
By those neighbours, the Li polyhedra share edges with one another and form sheets; the Cr polyhedra share edges with one another and form sheets; no two Ga share an anion; no two Cu share an anion. All the bonds between cations and anions together form sheets.

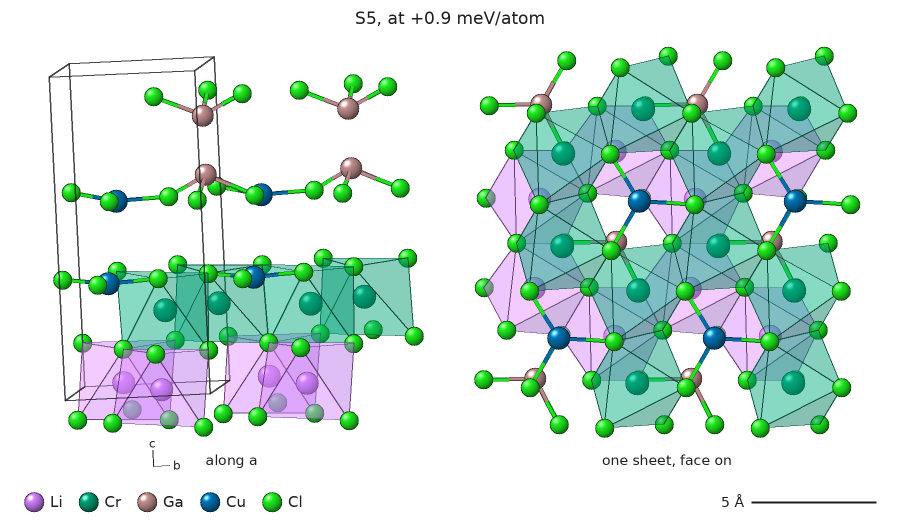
S5, at +0.9 meV/atom, seen along a (left) and as one sheet, face on (right), with its conventional cell outlined. Polyhedra are drawn round Li and Cr.

S6, with 20 atoms in the cell that was calculated:
P1; a 6.270, b 6.291, c 13.169, α 85.9, β 83.6, γ 61.4
Li 0.265 0.517 0.983
Li 0.918 0.170 0.982
Cr 0.987 0.835 0.753
Cr 0.659 0.506 0.753
Ga 0.478 0.839 0.339
Ga 0.538 0.852 0.156
Cu 0.357 0.165 0.638
Cu 0.804 0.164 0.410
Cl 0.379 0.511 0.643
Cl 0.613 0.218 0.869
Cl 0.247 0.852 0.868
Cl 0.715 0.806 0.647
Cl 0.009 0.143 0.641
Cl 0.234 0.176 0.084
Cl 0.936 0.531 0.861
Cl 0.791 0.528 0.409
Cl 0.147 0.807 0.399
Cl 0.888 0.848 0.095
Cl 0.562 0.518 0.092
Cl 0.438 0.163 0.419
Li has 6 Cl at 2.46–2.72 Å; Cr has 6 Cl at 2.39–2.82 Å; Ga has 3 Cl at 2.23–2.25 Å; Cu has 3 Cl at 2.25–2.31 Å.
Volume 22.66 Å³/atom. Energy +1.1 meV/atom.
By those neighbours, the Li polyhedra share edges with one another and form sheets; the Cr polyhedra share edges with one another and form sheets; no two Ga share an anion; no two Cu share an anion. All the bonds between cations and anions together form sheets.

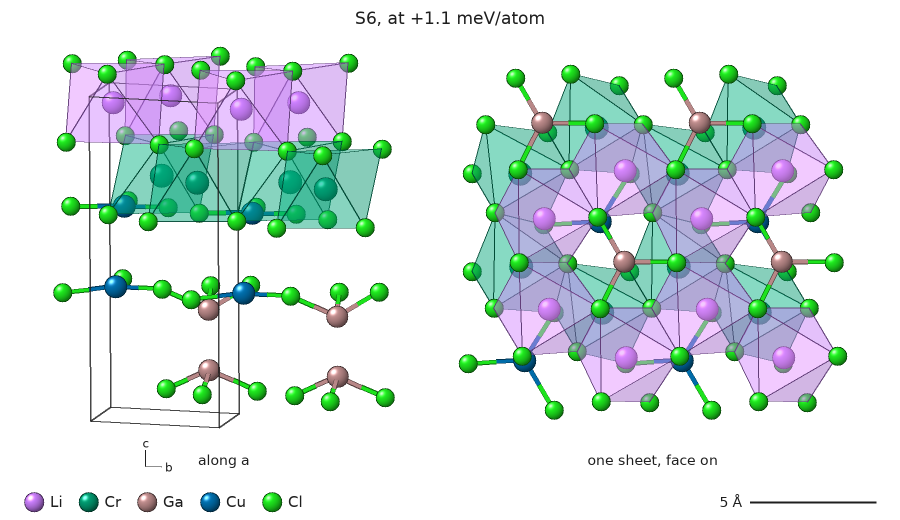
S6, at +1.1 meV/atom, seen along a (left) and as one sheet, face on (right), with its conventional cell outlined. Polyhedra are drawn round Li and Cr.

S7, with 20 atoms in the cell that was calculated:
P1; a 6.254, b 6.286, c 13.435, α 100.0, β 92.6, γ 118.4
Li 0.106 0.529 0.997
Li 0.760 0.879 0.995
Cr 0.004 0.062 0.764
Cr 0.333 0.734 0.766
Ga 0.614 0.456 0.351
Ga 0.511 0.314 0.169
Cu 0.612 0.322 0.650
Cu 0.984 0.175 0.442
Cl 0.598 0.674 0.657
Cl 0.391 0.509 0.880
Cl 0.760 0.147 0.879
Cl 0.260 0.967 0.658
Cl 0.961 0.298 0.648
Cl 0.801 0.592 0.093
Cl 0.068 0.819 0.873
Cl 0.618 0.815 0.406
Cl 0.981 0.526 0.416
Cl 0.149 0.269 0.106
Cl 0.479 0.944 0.105
Cl 0.355 0.189 0.437
Li has 6 Cl at 2.47–2.76 Å; Cr has 6 Cl at 2.38–2.80 Å; Ga has 3 Cl at 2.23–2.27 Å; Cu has 3 Cl at 2.25–2.30 Å.
Volume 22.63 Å³/atom. Energy +1.1 meV/atom.
By those neighbours, the Li polyhedra share edges with one another and form sheets; the Cr polyhedra share edges with one another and form sheets; no two Ga share an anion; no two Cu share an anion. All the bonds between cations and anions together form sheets.

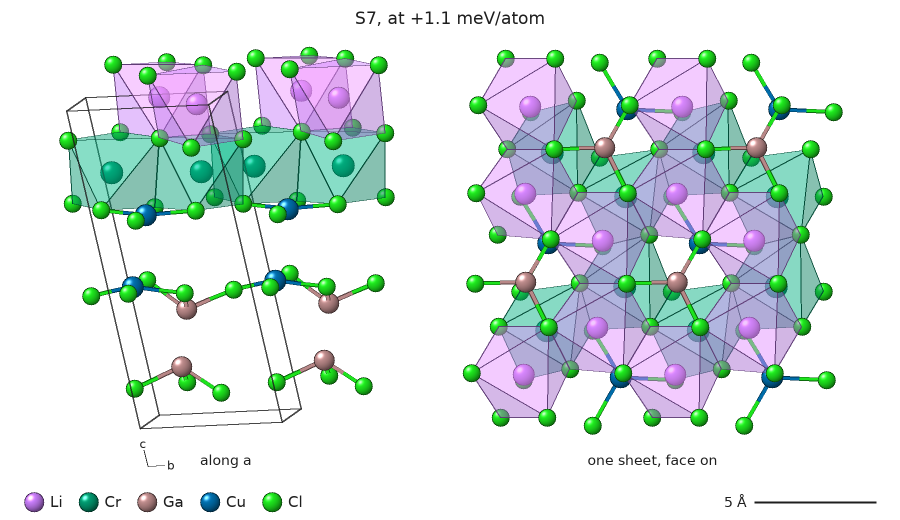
S7, at +1.1 meV/atom, seen along a (left) and as one sheet, face on (right), with its conventional cell outlined. Polyhedra are drawn round Li and Cr.

S8, with 20 atoms in the cell that was calculated:
P1; a 6.245, b 6.285, c 13.417, α 99.8, β 92.9, γ 118.3
Li 0.109 0.532 0.995
Li 0.764 0.881 0.993
Cr 0.006 0.065 0.762
Cr 0.335 0.738 0.765
Ga 0.627 0.461 0.349
Ga 0.516 0.315 0.167
Cu 0.608 0.320 0.639
Cu 0.000 0.185 0.450
Cl 0.599 0.679 0.655
Cl 0.393 0.511 0.878
Cl 0.762 0.149 0.876
Cl 0.259 0.969 0.656
Cl 0.962 0.301 0.644
Cl 0.805 0.593 0.091
Cl 0.070 0.822 0.871
Cl 0.634 0.820 0.404
Cl 0.996 0.529 0.412
Cl 0.153 0.271 0.104
Cl 0.484 0.945 0.103
Cl 0.371 0.196 0.438
Li has 6 Cl at 2.46–2.75 Å; Cr has 6 Cl at 2.38–2.80 Å; Ga has 3 Cl at 2.22–2.27 Å; Cu has 3 or 4 Cl at 2.26–2.64 Å.
Volume 22.57 Å³/atom. Energy +1.1 meV/atom.
By those neighbours, the Li polyhedra share edges with one another and form sheets; the Cr polyhedra share edges with one another and form sheets; no two Ga share an anion; the Cu polyhedra share corners with one another and form isolated groups. All the bonds between cations and anions together form sheets.

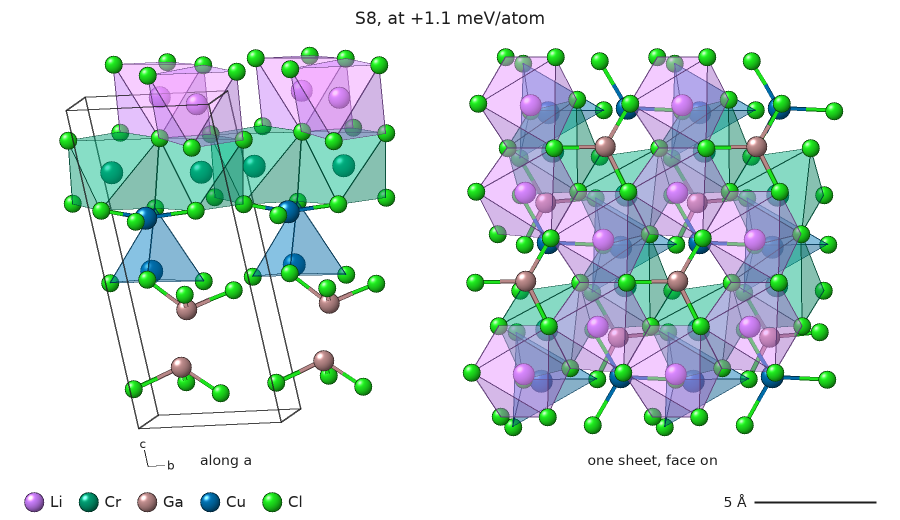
S8, at +1.1 meV/atom, seen along a (left) and as one sheet, face on (right), with its conventional cell outlined. Polyhedra are drawn round Li, Cr and Cu where four to nine neighbours enclose it.

S9, with 20 atoms in the cell that was calculated:
P1; a 6.251, b 6.284, c 13.445, α 99.5, β 93.4, γ 118.3
Li 0.115 0.534 0.998
Li 0.770 0.884 0.996
Cr 0.009 0.067 0.766
Cr 0.337 0.739 0.768
Ga 0.637 0.462 0.352
Ga 0.526 0.318 0.170
Cu 0.615 0.326 0.649
Cu 0.008 0.180 0.441
Cl 0.600 0.680 0.659
Cl 0.399 0.515 0.882
Cl 0.767 0.152 0.881
Cl 0.261 0.973 0.660
Cl 0.965 0.305 0.650
Cl 0.815 0.597 0.095
Cl 0.076 0.825 0.875
Cl 0.643 0.821 0.408
Cl 0.007 0.532 0.416
Cl 0.162 0.274 0.108
Cl 0.493 0.949 0.107
Cl 0.381 0.197 0.440
Li has 6 Cl at 2.46–2.74 Å; Cr has 6 Cl at 2.38–2.81 Å; Ga has 3 Cl at 2.23–2.27 Å; Cu has 3 Cl at 2.25–2.31 Å.
Volume 22.63 Å³/atom. Energy +1.2 meV/atom.
By those neighbours, the Li polyhedra share edges with one another and form sheets; the Cr polyhedra share edges with one another and form sheets; no two Ga share an anion; no two Cu share an anion. All the bonds between cations and anions together form sheets.

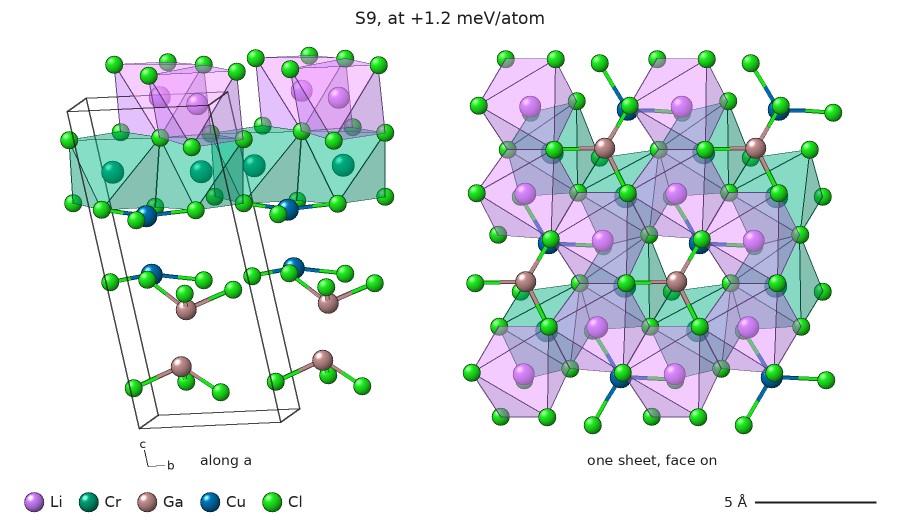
S9, at +1.2 meV/atom, seen along a (left) and as one sheet, face on (right), with its conventional cell outlined. Polyhedra are drawn round Li and Cr.

S10, with 20 atoms in the cell that was calculated:
P1; a 6.249, b 6.307, c 13.111, α 87.8, β 87.7, γ 61.4
Li 0.019 0.693 0.989
Li 0.674 0.343 0.990
Cr 0.707 0.012 0.759
Cr 0.378 0.683 0.761
Ga 0.281 0.011 0.345
Ga 0.320 0.024 0.162
Cu 0.059 0.345 0.647
Cu 0.610 0.333 0.431
Cl 0.082 0.689 0.649
Cl 0.352 0.392 0.874
Cl 0.676 0.704 0.866
Cl 0.713 0.318 0.644
Cl 0.416 0.984 0.655
Cl 0.006 0.348 0.089
Cl 0.985 0.029 0.873
Cl 0.601 0.698 0.416
Cl 0.954 0.981 0.399
Cl 0.662 0.020 0.100
Cl 0.335 0.692 0.096
Cl 0.244 0.334 0.427
Li has 6 Cl at 2.47–2.75 Å; Cr has 6 Cl at 2.38–2.80 Å; Ga has 3 Cl at 2.23–2.26 Å; Cu has 3 Cl at 2.24–2.31 Å.
Volume 22.66 Å³/atom. Energy +1.6 meV/atom.
By those neighbours, the Li polyhedra share edges with one another and form sheets; the Cr polyhedra share edges with one another and form sheets; no two Ga share an anion; no two Cu share an anion. All the bonds between cations and anions together form sheets.

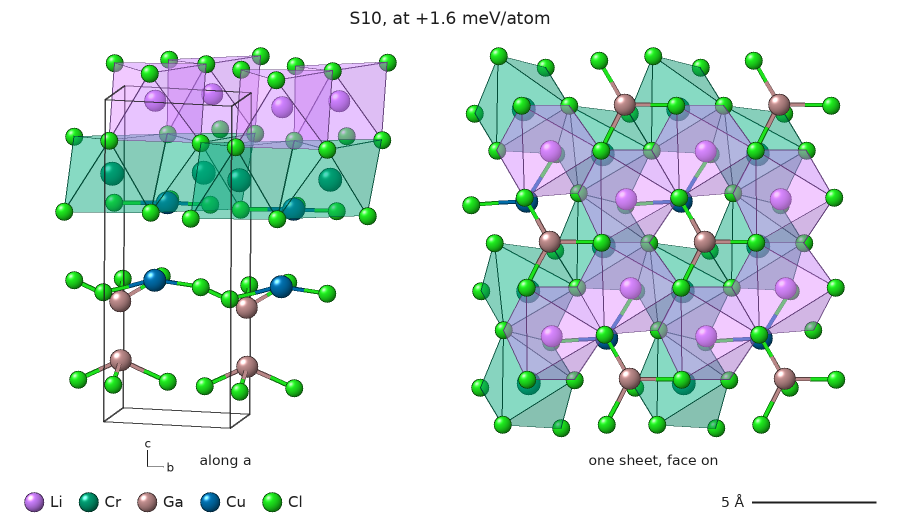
S10, at +1.6 meV/atom, seen along a (left) and as one sheet, face on (right), with its conventional cell outlined. Polyhedra are drawn round Li and Cr.

S11, with 20 atoms in the cell that was calculated:
P1; a 6.245, b 6.308, c 13.525, α 100.7, β 91.9, γ 119.6
Li 0.087 0.542 0.992
Li 0.775 0.894 0.000
Cr 0.992 0.080 0.768
Cr 0.315 0.740 0.766
Ga 0.625 0.474 0.348
Ga 0.495 0.311 0.168
Cu 0.592 0.333 0.624
Cu 0.004 0.221 0.461
Cl 0.617 0.719 0.664
Cl 0.349 0.473 0.866
Cl 0.737 0.136 0.884
Cl 0.255 0.989 0.665
Cl 0.954 0.332 0.635
Cl 0.785 0.594 0.092
Cl 0.043 0.789 0.877
Cl 0.639 0.837 0.400
Cl 0.999 0.544 0.400
Cl 0.138 0.276 0.106
Cl 0.465 0.941 0.103
Cl 0.375 0.222 0.445
Li has 6 Cl at 2.46–2.89 Å; Cr has 6 Cl at 2.38–2.73 Å; Ga has 3 Cl at 2.22–2.27 Å; Cu has 4 Cl at 2.27–2.52 Å.
Volume 22.52 Å³/atom. Energy +1.8 meV/atom.
By those neighbours, the Li polyhedra share edges with one another and form sheets; the Cr polyhedra share edges with one another and form sheets; no two Ga share an anion; the Cu polyhedra share corners with one another and form chains. All the bonds between cations and anions together form sheets.

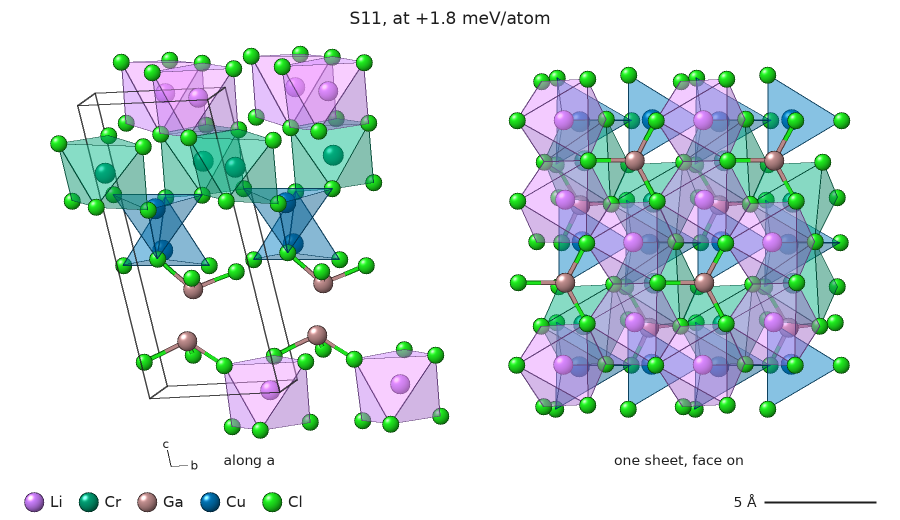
S11, at +1.8 meV/atom, seen along a (left) and as one sheet, face on (right), with its conventional cell outlined. Polyhedra are drawn round Li, Cr and Cu.

S12, with 20 atoms in the cell that was calculated:
P1; a 6.240, b 6.305, c 13.151, α 87.5, β 88.3, γ 60.6
Li 0.304 0.683 0.015
Li 0.962 0.336 0.022
Cr 0.275 0.986 0.247
Cr 0.938 0.647 0.248
Ga 0.716 0.980 0.666
Ga 0.648 0.014 0.846
Cu 0.586 0.313 0.390
Cu 0.061 0.305 0.553
Cl 0.235 0.677 0.351
Cl 0.263 0.331 0.148
Cl 0.643 0.638 0.137
Cl 0.953 0.306 0.379
Cl 0.606 0.947 0.348
Cl 0.636 0.340 0.915
Cl 0.992 0.985 0.130
Cl 0.714 0.654 0.610
Cl 0.075 0.946 0.617
Cl 0.309 0.016 0.909
Cl 0.971 0.679 0.918
Cl 0.435 0.297 0.569
Li has 6 Cl at 2.48–2.88 Å; Cr has 6 Cl at 2.37–2.73 Å; Ga has 3 Cl at 2.22–2.27 Å; Cu has 4 Cl at 2.27–2.53 Å.
Volume 22.51 Å³/atom. Energy +2.0 meV/atom.
By those neighbours, the Li polyhedra share edges with one another and form sheets; the Cr polyhedra share edges with one another and form sheets; no two Ga share an anion; the Cu polyhedra share corners with one another and form chains. All the bonds between cations and anions together form sheets.

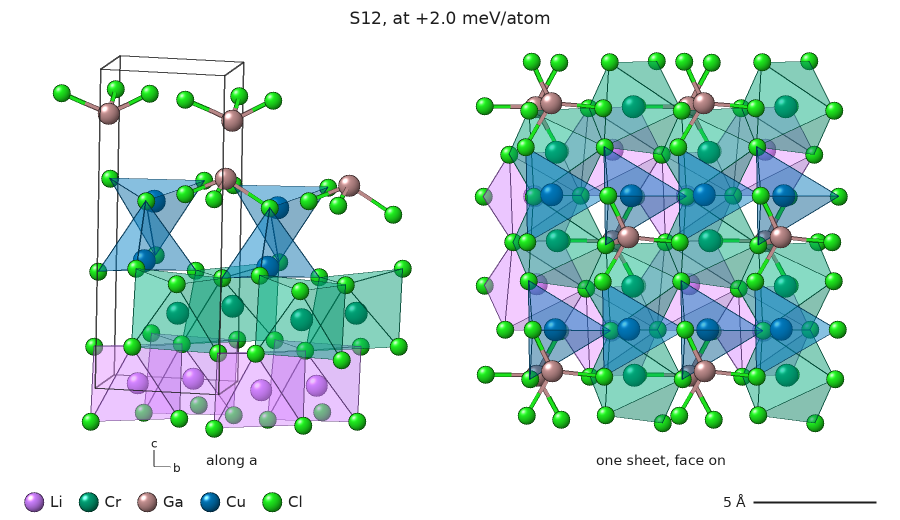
S12, at +2.0 meV/atom, seen along a (left) and as one sheet, face on (right), with its conventional cell outlined. Polyhedra are drawn round Li, Cr and Cu.

S13, with 20 atoms in the cell that was calculated:
P1; a 6.277, b 6.288, c 13.442, α 78.8, β 89.8, γ 61.4
Li 0.658 0.907 0.989
Li 0.005 0.257 0.987
Cr 0.256 0.053 0.758
Cr 0.928 0.724 0.759
Ga 0.445 0.338 0.343
Ga 0.393 0.470 0.161
Cu 0.556 0.457 0.645
Cu 0.127 0.955 0.416
Cl 0.902 0.480 0.648
Cl 0.673 0.640 0.874
Cl 0.308 0.272 0.874
Cl 0.196 0.816 0.651
Cl 0.533 0.110 0.649
Cl 0.695 0.192 0.088
Cl 0.986 0.964 0.866
Cl 0.122 0.320 0.407
Cl 0.763 0.964 0.408
Cl 0.369 0.841 0.102
Cl 0.040 0.516 0.096
Cl 0.484 0.598 0.427
Li has 6 Cl at 2.45–2.74 Å; Cr has 6 Cl at 2.38–2.83 Å; Ga has 3 Cl at 2.23–2.26 Å; Cu has 3 Cl at 2.24–2.32 Å.
Volume 22.73 Å³/atom. Energy +2.0 meV/atom.
By those neighbours, the Li polyhedra share edges with one another and form sheets; the Cr polyhedra share edges with one another and form sheets; no two Ga share an anion; no two Cu share an anion. All the bonds between cations and anions together form sheets.

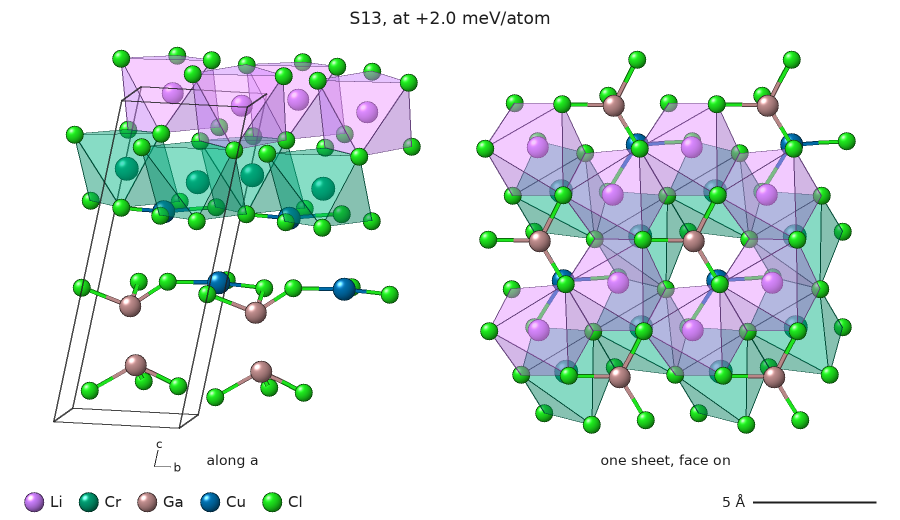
S13, at +2.0 meV/atom, seen along a (left) and as one sheet, face on (right), with its conventional cell outlined. Polyhedra are drawn round Li and Cr.

S14, with 20 atoms in the cell that was calculated:
P-1; a 6.322, b 6.322, c 13.535, α 76.9, β 83.7, γ 62.5
Li 2i 0.652 0.797 0.297
Cr 2i 0.670 0.659 0.003
Ga 2i 0.993 0.931 0.590
Cu 2i 0.966 0.090 0.863
Cl 2i 0.966 0.723 0.893
Cl 2i 0.671 0.913 0.112
Cl 2i 0.375 0.571 0.107
Cl 2i 0.022 0.790 0.325
Cl 2i 0.313 0.594 0.654
Cl 2i 0.325 0.122 0.352
Li has 4 Cl at 2.32–2.45 Å; Cr has 6 Cl at 2.38–2.80 Å; Ga has 3 Cl at 2.22–2.28 Å; Cu has 4 Cl at 2.27–2.50 Å.
Volume 23.37 Å³/atom. Energy +2.3 meV/atom.
By those neighbours, no two Li share an anion; the Cr polyhedra share edges with one another and form sheets; no two Ga share an anion; no two Cu share an anion. All the bonds between cations and anions together form sheets.

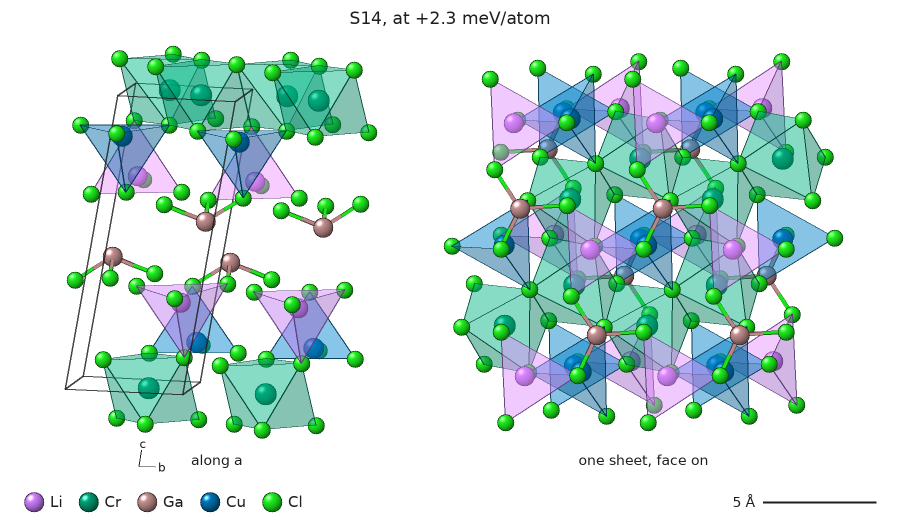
S14, at +2.3 meV/atom, seen along a (left) and as one sheet, face on (right), with its conventional cell outlined. Polyhedra are drawn round Li, Cr and Cu.

S15, with 20 atoms in the cell that was calculated:
P1; a 6.277, b 6.292, c 13.481, α 89.7, β 78.2, γ 61.4
Li 0.095 0.343 0.010
Li 0.746 0.995 0.011
Cr 0.943 0.746 0.242
Cr 0.272 0.075 0.242
Ga 0.663 0.551 0.656
Ga 0.535 0.607 0.839
Cu 0.543 0.444 0.342
Cu 0.038 0.874 0.586
Cl 0.512 0.105 0.351
Cl 0.359 0.328 0.126
Cl 0.725 0.694 0.126
Cl 0.180 0.805 0.349
Cl 0.881 0.472 0.351
Cl 0.811 0.307 0.912
Cl 0.034 0.016 0.134
Cl 0.688 0.221 0.580
Cl 0.407 0.859 0.582
Cl 0.161 0.634 0.901
Cl 0.489 0.960 0.903
Cl 0.041 0.513 0.597
Li has 6 Cl at 2.47–2.76 Å; Cr has 6 Cl at 2.38–2.82 Å; Ga has 3 Cl at 2.24–2.26 Å; Cu has 3 Cl at 2.23–2.31 Å.
Volume 22.75 Å³/atom. Energy +2.5 meV/atom.
By those neighbours, the Li polyhedra share edges with one another and form sheets; the Cr polyhedra share edges with one another and form sheets; no two Ga share an anion; no two Cu share an anion. All the bonds between cations and anions together form sheets.

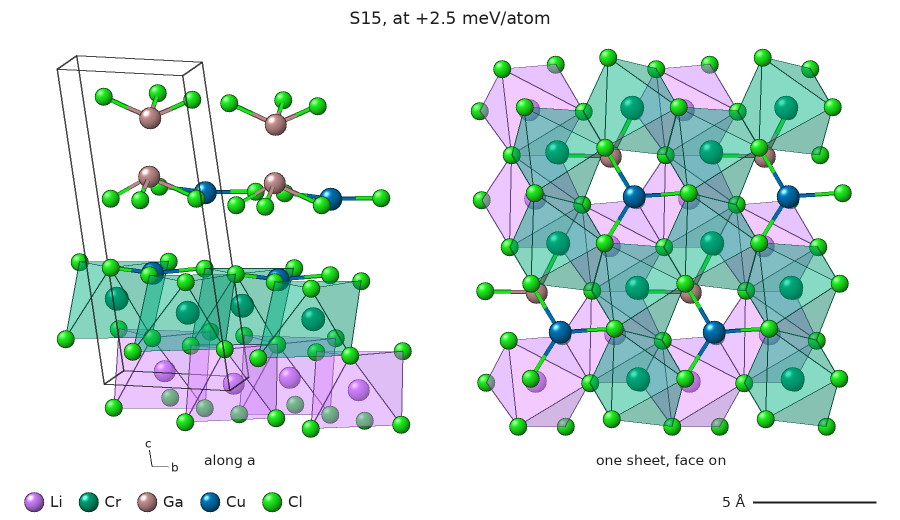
S15, at +2.5 meV/atom, seen along a (left) and as one sheet, face on (right), with its conventional cell outlined. Polyhedra are drawn round Li and Cr.

S16, with 20 atoms in the cell that was calculated:
P1; a 6.277, b 6.281, c 13.252, α 93.5, β 94.3, γ 118.6
Li 0.341 0.344 0.983
Li 0.687 0.996 0.983
Cr 0.600 0.589 0.753
Cr 0.929 0.261 0.754
Ga 0.135 0.788 0.339
Ga 0.079 0.732 0.156
Cu 0.224 0.886 0.652
Cu 0.821 0.145 0.409
Cl 0.568 0.863 0.643
Cl 0.725 0.707 0.092
Cl 0.350 0.642 0.868
Cl 0.198 0.228 0.643
Cl 0.865 0.526 0.646
Cl 0.659 0.319 0.861
Cl 0.379 0.033 0.084
Cl 0.456 0.134 0.413
Cl 0.174 0.494 0.411
Cl 0.984 0.008 0.869
Cl 0.052 0.379 0.092
Cl 0.817 0.783 0.407
Li has 6 Cl at 2.46–2.73 Å; Cr has 6 Cl at 2.39–2.83 Å; Ga has 3 Cl at 2.24–2.26 Å; Cu has 3 Cl at 2.24–2.30 Å.
Volume 22.73 Å³/atom. Energy +2.5 meV/atom.
By those neighbours, the Li polyhedra share edges with one another and form sheets; the Cr polyhedra share edges with one another and form sheets; no two Ga share an anion; no two Cu share an anion. All the bonds between cations and anions together form sheets.

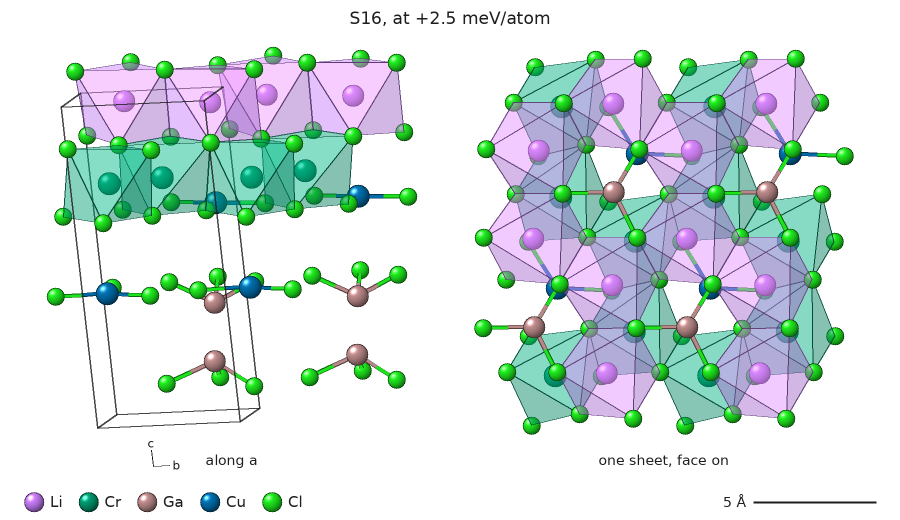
S16, at +2.5 meV/atom, seen along a (left) and as one sheet, face on (right), with its conventional cell outlined. Polyhedra are drawn round Li and Cr.

S17, with 20 atoms in the cell that was calculated:
P1; a 6.285, b 6.328, c 13.477, α 97.2, β 94.3, γ 117.2
Li 0.865 0.219 0.706
Li 0.119 0.750 0.299
Cr 0.333 0.658 0.005
Cr 0.651 0.310 0.999
Ga 0.496 0.477 0.413
Ga 0.488 0.492 0.591
Cu 0.072 0.083 0.139
Cu 0.913 0.886 0.866
Cl 0.410 0.409 0.109
Cl 0.923 0.264 0.891
Cl 0.282 0.903 0.895
Cl 0.061 0.705 0.114
Cl 0.702 0.066 0.109
Cl 0.828 0.823 0.678
Cl 0.574 0.559 0.895
Cl 0.155 0.146 0.327
Cl 0.800 0.440 0.355
Cl 0.183 0.529 0.649
Cl 0.486 0.182 0.653
Cl 0.497 0.787 0.351
Li has 4 Cl at 2.32–2.46 Å; Cr has 6 Cl at 2.38–2.79 Å; Ga has 3 Cl at 2.22–2.29 Å; Cu has 4 Cl at 2.27–2.49 Å.
Volume 23.38 Å³/atom. Energy +2.7 meV/atom.
By those neighbours, no two Li share an anion; the Cr polyhedra share edges with one another and form sheets; no two Ga share an anion; no two Cu share an anion. All the bonds between cations and anions together form sheets.

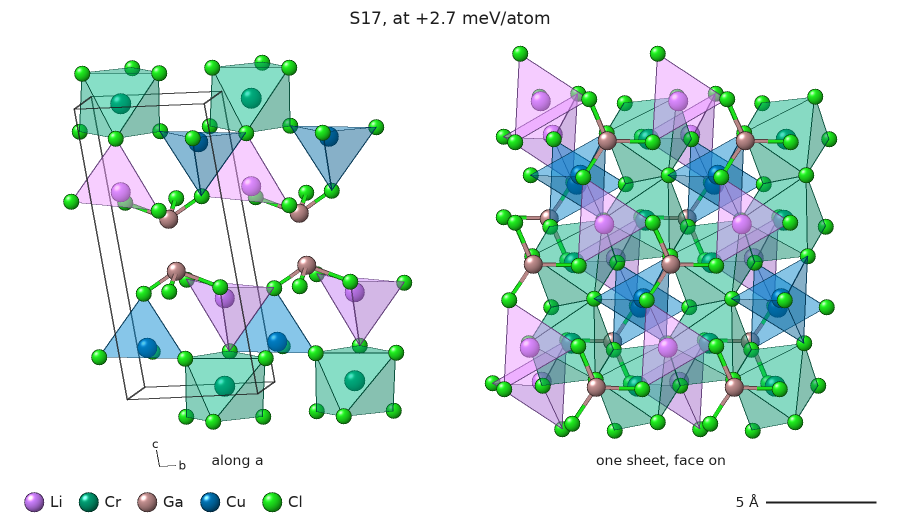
S17, at +2.7 meV/atom, seen along a (left) and as one sheet, face on (right), with its conventional cell outlined. Polyhedra are drawn round Li, Cr and Cu.

S18, with 40 atoms in the cell that was calculated:
P1; a 6.246, b 6.334, c 26.224, α 93.6, β 91.9, γ 119.3
Li 0.643 0.067 0.501
Li 0.983 0.766 0.519
Li 0.523 0.452 0.007
Li 0.829 0.101 0.008
Cr 0.712 0.185 0.625
Cr 0.377 0.512 0.620
Cr 0.888 0.843 0.123
Cr 0.541 0.172 0.123
Ga 0.122 0.653 0.830
Ga 0.147 0.725 0.921
Ga 0.240 0.303 0.332
Ga 0.275 0.376 0.423
Cu 0.091 0.892 0.686
Cu 0.760 0.963 0.783
Cu 0.234 0.537 0.181
Cu 0.886 0.614 0.295
Cl 0.730 0.905 0.682
Cl 0.972 0.123 0.567
Cl 0.663 0.452 0.568
Cl 0.438 0.256 0.677
Cl 0.101 0.541 0.677
Cl 0.157 0.419 0.959
Cl 0.343 0.793 0.566
Cl 0.776 0.327 0.796
Cl 0.428 0.607 0.800
Cl 0.827 0.749 0.952
Cl 0.481 0.072 0.952
Cl 0.131 0.959 0.788
Cl 0.866 0.198 0.179
Cl 0.823 0.427 0.065
Cl 0.561 0.798 0.066
Cl 0.235 0.902 0.177
Cl 0.609 0.569 0.180
Cl 0.282 0.065 0.459
Cl 0.193 0.118 0.069
Cl 0.892 0.972 0.301
Cl 0.540 0.254 0.299
Cl 0.960 0.404 0.455
Cl 0.623 0.715 0.453
Cl 0.245 0.605 0.290
Li has 6 Cl at 2.44–2.86 Å; Cr has 6 Cl at 2.39–2.80 Å; Ga has 3 Cl at 2.23–2.26 Å; Cu has 3 or 4 Cl at 2.25–2.66 Å.
Volume 22.52 Å³/atom. Energy +2.7 meV/atom.
By those neighbours, the Li polyhedra share edges with one another and form sheets; the Cr polyhedra share edges with one another and form sheets; no two Ga share an anion; the Cu polyhedra share edges with one another and form isolated groups. All the bonds between cations and anions together form sheets.

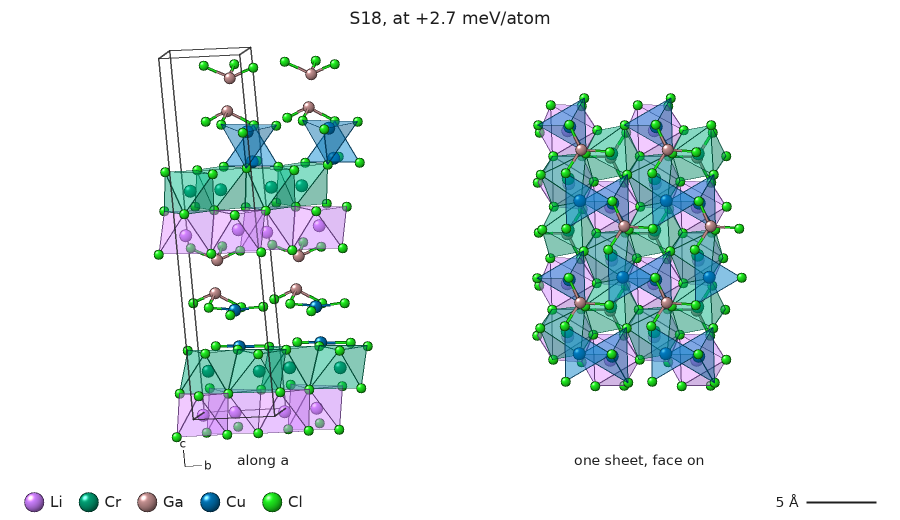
S18, at +2.7 meV/atom, seen along a (left) and as one sheet, face on (right), with its conventional cell outlined. Polyhedra are drawn round Li, Cr and Cu where four to nine neighbours enclose it.

S19, with 20 atoms in the cell that was calculated:
P1; a 6.245, b 6.250, c 13.208, α 80.3, β 82.9, γ 62.1
Li 0.305 0.252 0.963
Li 0.983 0.907 0.996
Cr 0.959 0.009 0.747
Cr 0.627 0.667 0.760
Ga 0.621 0.473 0.338
Ga 0.621 0.520 0.154
Cu 0.285 0.404 0.628
Cu 0.284 0.094 0.431
Cl 0.638 0.407 0.645
Cl 0.306 0.623 0.866
Cl 0.982 0.252 0.864
Cl 0.923 0.746 0.645
Cl 0.279 0.038 0.635
Cl 0.616 0.213 0.090
Cl 0.652 0.943 0.862
Cl 0.918 0.123 0.407
Cl 0.647 0.771 0.399
Cl 0.308 0.871 0.092
Cl 0.962 0.536 0.082
Cl 0.283 0.471 0.420
Li has 6 Cl at 2.43–2.79 Å; Cr has 6 Cl at 2.38–2.77 Å; Ga has 3 Cl at 2.23–2.26 Å; Cu has 3 or 4 Cl at 2.25–2.66 Å (uncounted ones from 2.71).
Volume 22.41 Å³/atom. Energy +2.7 meV/atom.

S20, with 20 atoms in the cell that was calculated:
P1; a 6.300, b 6.315, c 13.507, α 102.3, β 90.4, γ 119.8
Li 0.083 0.060 0.972
Li 0.748 0.406 0.978
Cr 0.032 0.251 0.744
Cr 0.691 0.587 0.746
Ga 0.543 0.985 0.330
Ga 0.464 0.835 0.147
Cu 0.341 0.846 0.616
Cu 0.894 0.719 0.431
Cl 0.975 0.838 0.620
Cl 0.773 0.794 0.081
Cl 0.362 0.305 0.856
Cl 0.331 0.493 0.641
Cl 0.699 0.222 0.641
Cl 0.013 0.648 0.862
Cl 0.115 0.464 0.084
Cl 0.266 0.714 0.412
Cl 0.535 0.339 0.388
Cl 0.742 0.991 0.845
Cl 0.446 0.115 0.073
Cl 0.906 0.064 0.396
Li has 6 Cl at 2.47–2.83 Å; Cr has 6 Cl at 2.38–2.73 Å; Ga has 3 Cl at 2.22–2.26 Å; Cu has 4 Cl at 2.28–2.66 Å.
Volume 22.59 Å³/atom. Energy +2.8 meV/atom.

S21, with 40 atoms in the cell that was calculated:
P1; a 6.290, b 6.292, c 26.380, α 85.1, β 89.9, γ 61.6
Li 0.447 0.499 0.511
Li 0.790 0.850 0.514
Li 0.094 0.000 0.007
Li 0.443 0.348 0.007
Cr 0.804 0.138 0.626
Cr 0.128 0.468 0.626
Cr 0.449 0.637 0.121
Cr 0.773 0.967 0.122
Ga 0.788 0.725 0.830
Ga 0.770 0.695 0.921
Ga 0.435 0.223 0.326
Ga 0.440 0.194 0.417
Cu 0.464 0.799 0.686
Cu 0.452 0.393 0.784
Cu 0.108 0.296 0.180
Cu 0.097 0.892 0.282
Cl 0.443 0.448 0.682
Cl 0.764 0.018 0.953
Cl 0.821 0.459 0.571
Cl 0.103 0.154 0.679
Cl 0.816 0.809 0.680
Cl 0.139 0.777 0.568
Cl 0.439 0.689 0.951
Cl 0.456 0.758 0.789
Cl 0.091 0.404 0.799
Cl 0.500 0.145 0.571
Cl 0.093 0.361 0.958
Cl 0.814 0.050 0.798
Cl 0.089 0.945 0.178
Cl 0.143 0.500 0.453
Cl 0.463 0.963 0.068
Cl 0.748 0.651 0.175
Cl 0.458 0.310 0.176
Cl 0.785 0.277 0.065
Cl 0.763 0.192 0.455
Cl 0.101 0.257 0.287
Cl 0.735 0.904 0.294
Cl 0.150 0.647 0.065
Cl 0.477 0.849 0.459
Cl 0.459 0.550 0.294
Li has 6 Cl at 2.44–2.88 Å; Cr has 6 Cl at 2.38–2.82 Å; Ga has 3 Cl at 2.23–2.26 Å; Cu has 3 or 4 Cl at 2.25–2.72 Å (uncounted ones from 2.72).
Volume 22.85 Å³/atom. Energy +3.0 meV/atom.
By those neighbours, the Li polyhedra share edges with one another and form sheets; the Cr polyhedra share edges with one another and form sheets; no two Ga share an anion; the Cu polyhedra share corners with one another and form isolated groups. All the bonds between cations and anions together form sheets.

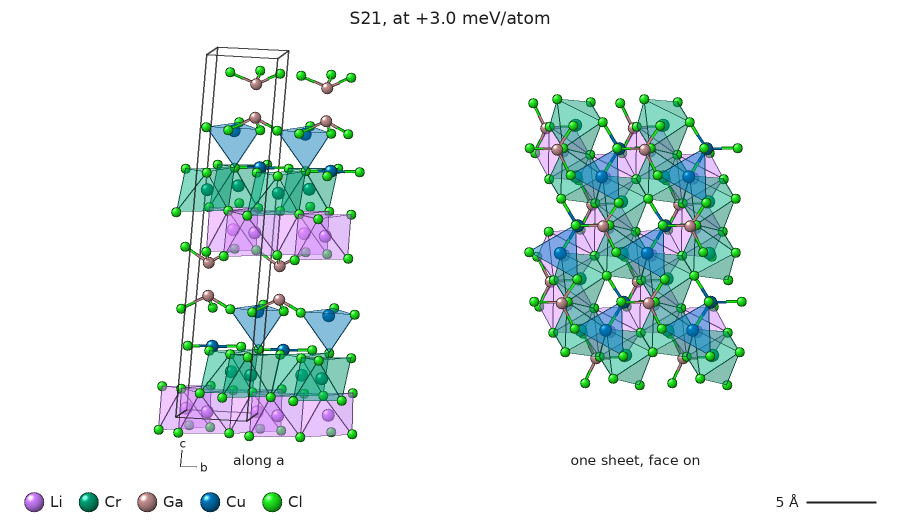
S21, at +3.0 meV/atom, seen along a (left) and as one sheet, face on (right), with its conventional cell outlined. Polyhedra are drawn round Li, Cr and Cu where four to nine neighbours enclose it.

S22, with 20 atoms in the cell that was calculated:
P1; a 6.297, b 6.322, c 13.086, α 89.1, β 89.6, γ 60.1
Li 0.987 0.347 0.984
Li 0.302 0.692 0.977
Cr 0.284 0.034 0.751
Cr 0.610 0.370 0.750
Ga 0.631 0.042 0.336
Ga 0.646 0.022 0.153
Cu 0.931 0.701 0.622
Cu 0.311 0.709 0.436
Cl 0.944 0.337 0.646
Cl 0.609 0.690 0.850
Cl 0.299 0.382 0.861
Cl 0.290 0.707 0.625
Cl 0.583 0.068 0.648
Cl 0.969 0.693 0.084
Cl 0.991 0.039 0.868
Cl 0.290 0.076 0.402
Cl 0.658 0.355 0.396
Cl 0.319 0.018 0.086
Cl 0.644 0.353 0.084
Cl 0.935 0.714 0.417
Li has 6 Cl at 2.47–2.87 Å; Cr has 6 Cl at 2.38–2.73 Å; Ga has 3 Cl at 2.22–2.26 Å; Cu has 4 Cl at 2.28–2.69 Å.
Volume 22.59 Å³/atom. Energy +3.1 meV/atom.

S23, with 20 atoms in the cell that was calculated:
P1; a 6.234, b 6.247, c 13.142, α 86.3, β 82.0, γ 62.2
Li 0.725 0.754 0.976
Li 0.037 0.088 0.007
Cr 0.161 0.060 0.760
Cr 0.487 0.399 0.773
Ga 0.307 0.401 0.350
Ga 0.333 0.425 0.166
Cu 0.885 0.700 0.642
Cu 0.944 0.076 0.443
Cl 0.524 0.694 0.657
Cl 0.766 0.412 0.878
Cl 0.089 0.781 0.876
Cl 0.240 0.354 0.658
Cl 0.884 0.066 0.648
Cl 0.361 0.753 0.101
Cl 0.419 0.092 0.875
Cl 0.322 0.058 0.417
Cl 0.964 0.698 0.433
Cl 0.672 0.093 0.101
Cl 0.019 0.431 0.098
Cl 0.612 0.424 0.411
Li has 6 Cl at 2.43–2.76 Å; Cr has 6 Cl at 2.39–2.77 Å; Ga has 3 Cl at 2.23–2.26 Å; Cu has 3 or 4 Cl at 2.25–2.67 Å (uncounted ones from 2.72).
Volume 22.42 Å³/atom. Energy +3.1 meV/atom.

S24, with 20 atoms in the cell that was calculated:
P1; a 6.304, b 6.309, c 13.473, α 95.7, β 95.8, γ 117.2
Li 0.239 0.457 0.457
Li 0.135 0.351 0.048
Cr 0.330 0.259 0.752
Cr 0.662 0.927 0.752
Ga 0.516 0.077 0.341
Ga 0.516 0.074 0.163
Cu 0.075 0.691 0.889
Cu 0.897 0.514 0.615
Cl 0.575 0.172 0.645
Cl 0.072 0.315 0.863
Cl 0.417 0.014 0.859
Cl 0.274 0.517 0.642
Cl 0.924 0.886 0.645
Cl 0.513 0.387 0.102
Cl 0.703 0.665 0.860
Cl 0.550 0.776 0.401
Cl 0.202 0.079 0.402
Cl 0.818 0.040 0.105
Cl 0.172 0.746 0.077
Cl 0.843 0.421 0.428
Li has 4 Cl at 2.32–2.45 Å; Cr has 6 Cl at 2.38–2.76 Å; Ga has 3 Cl at 2.22–2.29 Å; Cu has 4 Cl at 2.27–2.49 Å.
Volume 23.38 Å³/atom. Energy +3.3 meV/atom.

S25, with 40 atoms in the cell that was calculated:
P1; a 6.315, b 6.325, c 26.403, α 90.2, β 90.3, γ 117.6
Li 0.946 0.348 0.648
Li 0.545 0.646 0.852
Li 0.979 0.957 0.573
Li 0.058 0.639 0.351
Cr 0.150 0.323 0.002
Cr 0.343 0.660 0.498
Cr 0.662 0.317 0.501
Cr 0.827 0.661 0.000
Ga 0.220 0.002 0.796
Ga 0.275 0.991 0.706
Ga 0.730 0.994 0.294
Ga 0.772 0.981 0.204
Cu 0.511 0.026 0.935
Cu 0.446 0.334 0.162
Cu 0.029 0.025 0.430
Cu 0.467 0.968 0.061
Cl 0.158 0.026 0.947
Cl 0.971 0.319 0.556
Cl 0.627 0.613 0.553
Cl 0.521 0.664 0.945
Cl 0.866 0.368 0.947
Cl 0.954 0.979 0.663
Cl 0.329 0.955 0.552
Cl 0.539 0.016 0.839
Cl 0.911 0.680 0.827
Cl 0.581 0.311 0.674
Cl 0.298 0.674 0.676
Cl 0.193 0.318 0.825
Cl 0.676 0.024 0.446
Cl 0.459 0.326 0.056
Cl 0.115 0.620 0.054
Cl 0.036 0.661 0.443
Cl 0.381 0.366 0.445
Cl 0.449 0.968 0.163
Cl 0.819 0.959 0.054
Cl 0.053 0.009 0.336
Cl 0.425 0.674 0.326
Cl 0.076 0.305 0.171
Cl 0.800 0.666 0.173
Cl 0.707 0.313 0.323
Li has 4 Cl at 2.29–2.45 Å; Cr has 6 Cl at 2.38–2.82 Å; Ga has 3 Cl at 2.22–2.29 Å; Cu has 3 or 4 Cl at 2.26–2.69 Å.
Volume 23.37 Å³/atom. Energy +3.3 meV/atom.

S26, with 60 atoms in the cell that was calculated:
P1; a 6.266, b 6.313, c 39.496, α 86.7, β 88.8, γ 61.1
Li 0.052 0.625 0.994
Li 0.706 0.275 0.994
Li 0.075 0.692 0.664
Li 0.766 0.340 0.661
Li 0.006 0.587 0.325
Li 0.657 0.235 0.326
Cr 0.722 0.961 0.917
Cr 0.393 0.635 0.917
Cr 0.780 0.036 0.587
Cr 0.454 0.696 0.586
Cr 0.673 0.926 0.249
Cr 0.344 0.601 0.249
Ga 0.399 0.976 0.780
Ga 0.420 0.988 0.720
Ga 0.294 0.116 0.447
Ga 0.314 0.205 0.388
Ga 0.345 0.939 0.112
Ga 0.367 0.943 0.051
Cu 0.068 0.304 0.883
Cu 0.730 0.301 0.808
Cu 0.127 0.387 0.539
Cu 0.640 0.414 0.485
Cu 0.020 0.270 0.215
Cu 0.676 0.266 0.140
Cl 0.090 0.646 0.881
Cl 0.376 0.335 0.955
Cl 0.698 0.647 0.953
Cl 0.724 0.276 0.880
Cl 0.423 0.942 0.882
Cl 0.102 0.323 0.696
Cl 0.008 0.968 0.955
Cl 0.725 0.664 0.805
Cl 0.079 0.948 0.801
Cl 0.751 0.001 0.699
Cl 0.425 0.665 0.697
Cl 0.366 0.305 0.803
Cl 0.114 0.747 0.552
Cl 0.460 0.358 0.619
Cl 0.768 0.668 0.623
Cl 0.767 0.383 0.543
Cl 0.475 0.018 0.553
Cl 0.985 0.260 0.358
Cl 0.076 0.011 0.625
Cl 0.622 0.781 0.466
Cl 0.973 0.075 0.463
Cl 0.640 0.919 0.362
Cl 0.327 0.535 0.366
Cl 0.272 0.411 0.480
Cl 0.040 0.613 0.212
Cl 0.327 0.299 0.286
Cl 0.643 0.616 0.285
Cl 0.677 0.241 0.211
Cl 0.375 0.908 0.214
Cl 0.047 0.272 0.026
Cl 0.960 0.932 0.287
Cl 0.673 0.629 0.137
Cl 0.025 0.913 0.133
Cl 0.704 0.942 0.030
Cl 0.376 0.615 0.030
Cl 0.313 0.270 0.135
Li has 6 Cl at 2.44–2.96 Å; Cr has 6 Cl at 2.37–2.80 Å; Ga has 3 Cl at 2.22–2.28 Å; Cu has 3 or 4 Cl at 2.23–2.52 Å.
Volume 22.76 Å³/atom. Energy +3.5 meV/atom.

S27, with 60 atoms in the cell that was calculated:
P1; a 10.821, b 11.025, c 13.722, α 72.5, β 84.0, γ 61.0
Li 0.377 0.310 0.017
Li 0.730 0.307 0.013
Li 0.043 0.973 0.015
Li 0.713 0.452 0.543
Li 0.388 0.979 0.019
Li 0.057 0.634 0.021
Cr 0.849 0.336 0.243
Cr 0.837 0.004 0.247
Cr 0.511 0.004 0.247
Cr 0.504 0.673 0.248
Cr 0.179 0.669 0.246
Cr 0.174 0.335 0.250
Ga 0.389 0.749 0.659
Ga 0.373 0.699 0.841
Ga 0.060 0.416 0.658
Ga 0.048 0.363 0.841
Ga 0.726 0.080 0.662
Ga 0.712 0.025 0.845
Cu 0.180 0.965 0.370
Cu 0.049 0.777 0.568
Cu 0.851 0.633 0.378
Cu 0.686 0.660 0.007
Cu 0.514 0.300 0.365
Cu 0.385 0.109 0.572
Cl 0.047 0.859 0.360
Cl 0.475 0.803 0.900
Cl 0.621 0.139 0.140
Cl 0.057 0.208 0.356
Cl 0.750 0.196 0.353
Cl 0.939 0.137 0.131
Cl 0.157 0.786 0.904
Cl 0.175 0.896 0.574
Cl 0.816 0.889 0.600
Cl 0.646 0.477 0.127
Cl 0.818 0.782 0.923
Cl 0.845 0.200 0.599
Cl 0.718 0.528 0.358
Cl 0.156 0.454 0.907
Cl 0.290 0.803 0.138
Cl 0.722 0.878 0.356
Cl 0.416 0.858 0.357
Cl 0.603 0.810 0.134
Cl 0.830 0.453 0.898
Cl 0.845 0.559 0.576
Cl 0.486 0.556 0.602
Cl 0.306 0.139 0.133
Cl 0.490 0.459 0.921
Cl 0.512 0.866 0.596
Cl 0.383 0.190 0.363
Cl 0.821 0.116 0.909
Cl 0.964 0.467 0.140
Cl 0.392 0.542 0.355
Cl 0.086 0.523 0.357
Cl 0.276 0.469 0.134
Cl 0.494 0.121 0.904
Cl 0.512 0.226 0.578
Cl 0.151 0.224 0.598
Cl 0.974 0.803 0.133
Cl 0.156 0.122 0.918
Cl 0.181 0.535 0.592
Li has 4 or 6 Cl at 2.33–2.77 Å; Cr has 5 or 6 Cl at 2.38–2.82 Å (uncounted ones from 2.86); Ga has 3 Cl at 2.21–2.28 Å; Cu has 3 to 5 Cl at 2.25–2.82 Å (uncounted ones from 2.73).
Volume 22.73 Å³/atom. Energy +3.5 meV/atom.

S52, with 20 atoms in the cell that was calculated:
P1; a 6.295, b 6.301, c 13.361, α 87.7, β 81.8, γ 62.0
Li 0.847 0.563 0.518
Li 0.491 0.206 0.517
Cr 0.435 0.885 0.745
Cr 0.105 0.559 0.743
Ga 0.569 0.535 0.329
Ga 0.646 0.530 0.149
Cu 0.327 0.195 0.060
Cu 0.753 0.214 0.859
Cl 0.439 0.581 0.638
Cl 0.400 0.196 0.856
Cl 0.106 0.856 0.850
Cl 0.758 0.901 0.631
Cl 0.126 0.263 0.630
Cl 0.983 0.553 0.088
Cl 0.767 0.564 0.851
Cl 0.232 0.517 0.398
Cl 0.561 0.853 0.402
Cl 0.691 0.198 0.071
Cl 0.341 0.829 0.081
Cl 0.839 0.241 0.416
Li has 6 Cl at 2.44–2.79 Å; Cr has 6 Cl at 2.38–2.83 Å; Ga has 3 Cl at 2.23–2.25 Å; Cu has 3 or 4 Cl at 2.25–2.71 Å (uncounted ones from 2.80).
Volume 23.14 Å³/atom. Energy +4.6 meV/atom.
By those neighbours, the Li polyhedra share edges with one another and form sheets; the Cr polyhedra share edges with one another and form sheets; no two Ga share an anion; the Cu polyhedra share corners with one another and form isolated groups. All the bonds between cations and anions together form sheets.

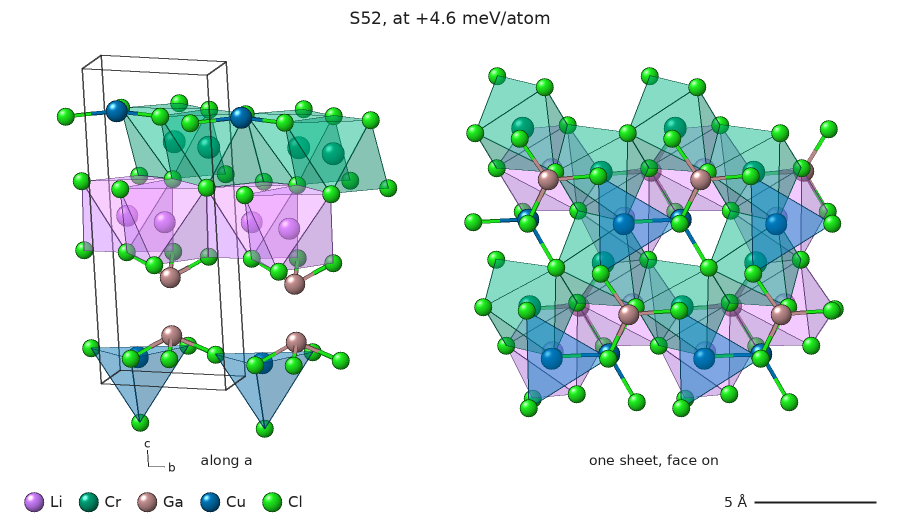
S52, at +4.6 meV/atom, seen along a (left) and as one sheet, face on (right), with its conventional cell outlined. Polyhedra are drawn round Li, Cr and Cu where four to nine neighbours enclose it.

The lowest state's formation energy from the elements is -1.247 eV per atom. It lies at +66.7 meV/atom against the lowest mixture of the competing phases that were tried. At 0 K in this potential, LiCrGaCuCl6 is unstable against decomposition into CrCl2, LiGaCl4 and Cu. In this potential, at 100, 200, 300, 450 and 600 K LiCrGaCuCl6 is unstable, and would split into CrCl2, Cu and LiGaCl4; at 750 K it is unstable, and would split into CrCl2, Cu, LiCl and GaCl3 gas; at 900 K it is unstable, and would split into CrCl2, Cu, Li2CrCl4 and GaCl3 gas.
